# Thermal expansion and heat capacity: Co12PbO19, polymorph S1

The nominal charges in Co12PbO19 are Co +3, Pb +2 and O -2.

The phonons here are calculated in the learned interatomic potential that was used for the structure search.

A harmonic crystal doesn't expand. A real one does because its frequencies change with strain, so that straining it can lower the phonons' free energy at the cost of some elastic energy. Two routes are taken. The first expands to first order about the static structure, which gives every direction. The second finds the least of the free energy over several volumes, which also gives the bulk modulus against temperature, but it keeps the static shape of the cell at each volume. Neither includes the change of frequency that the phonons' own amplitudes bring.

## Polymorph S1

The structure (R3m, 64 atoms) was taken from DFT and relaxed again in the learned potential, since phonons need a structure at rest in the forces that are used. Its volume went from 9.277 to 9.365 Å³ per atom, a change of 1.0%, and the furthest that an atom moved within the cell was 0.053 Å. The conventional cell is then a = 5.615, b = 5.615 and c = 65.862 Å, with α = 90.0°, β = 90.0° and γ = 120.0°.

The force constants come from moving each of the 64 atoms of the primitive cell by ±0.02 Å along three axes, in a supercell of 3520 atoms whose shortest repeat is 33.5 Å. On a mesh of 10×10×2 wave vectors, which avoids Γ, the frequencies reach 22.65 THz and average 13.02 THz. The lowest is 0.54 THz, so none is imaginary.

The mesh's modes are spread as follows, per atom of the crystal. Each mode is divided among the elements by their shares of its kinetic energy.

| Frequency (THz) | All | O | Co | Pb |
| --- | --- | --- | --- | --- |
| 0.00 to 0.76 | 0.0008 | 0.0002 | 0.0004 | 0.0002 |
| 0.76 to 1.51 | 0.0137 | 0.0015 | 0.0034 | 0.0088 |
| 1.51 to 2.27 | 0.0745 | 0.0034 | 0.0085 | 0.0626 |
| 2.27 to 3.02 | 0.0423 | 0.0067 | 0.0206 | 0.0150 |
| 3.02 to 3.78 | 0.0473 | 0.0127 | 0.0315 | 0.0031 |
| 3.78 to 4.53 | 0.0553 | 0.0152 | 0.0391 | 0.0010 |
| 4.53 to 5.29 | 0.0837 | 0.0334 | 0.0495 | 0.0009 |
| 5.29 to 6.04 | 0.0945 | 0.0251 | 0.0692 | 0.0003 |
| 6.04 to 6.80 | 0.1231 | 0.0293 | 0.0935 | 0.0004 |
| 6.80 to 7.55 | 0.1194 | 0.0303 | 0.0888 | 0.0003 |
| 7.55 to 8.31 | 0.1338 | 0.0338 | 0.0996 | 0.0003 |
| 8.31 to 9.06 | 0.1269 | 0.0330 | 0.0935 | 0.0003 |
| 9.06 to 9.82 | 0.0678 | 0.0181 | 0.0496 | 0.0001 |
| 9.82 to 10.57 | 0.0955 | 0.0284 | 0.0670 | 0.0001 |
| 10.57 to 11.33 | 0.1053 | 0.0339 | 0.0714 | 0.0001 |
| 11.33 to 12.08 | 0.0819 | 0.0244 | 0.0575 | 0.0000 |
| 12.08 to 12.84 | 0.1175 | 0.0603 | 0.0571 | 0.0001 |
| 12.84 to 13.59 | 0.0303 | 0.0134 | 0.0169 | 0.0000 |
| 13.59 to 14.35 | 0.0494 | 0.0372 | 0.0121 | 0.0000 |
| 14.35 to 15.10 | 0.0856 | 0.0709 | 0.0147 | 0.0000 |
| 15.10 to 15.86 | 0.2155 | 0.1898 | 0.0256 | 0.0000 |
| 15.86 to 16.61 | 0.2158 | 0.1871 | 0.0286 | 0.0000 |
| 16.61 to 17.37 | 0.1656 | 0.1419 | 0.0237 | 0.0000 |
| 17.37 to 18.12 | 0.2198 | 0.1839 | 0.0359 | 0.0000 |
| 18.12 to 18.88 | 0.1750 | 0.1490 | 0.0260 | 0.0000 |
| 18.88 to 19.63 | 0.1328 | 0.1168 | 0.0160 | 0.0000 |
| 19.63 to 20.39 | 0.1413 | 0.1295 | 0.0118 | 0.0000 |
| 20.39 to 21.15 | 0.1230 | 0.1125 | 0.0105 | 0.0000 |
| 21.15 to 21.90 | 0.0525 | 0.0498 | 0.0027 | 0.0000 |
| 21.90 to 22.66 | 0.0100 | 0.0098 | 0.0002 | 0.0000 |

### Heat capacity and entropy

With x = hν/kT, a mode adds k·x²eˣ/(eˣ − 1)² to the heat capacity, k[x/(eˣ − 1) − ln(1 − e⁻ˣ)] to the entropy, and hν/2 + kT ln(1 − e⁻ˣ) to the free energy. These are averaged over the mesh, and given per atom. The mean square frequency is 200.48 THz², which corresponds to a Debye temperature of (h/k)·√(5⟨ν²⟩/3) = 877 K.

| T (K) | Free energy (meV) | Energy (meV) | Entropy (k) | Cv (k) | Cv (J/(g K)) |
| --- | --- | --- | --- | --- | --- |
| 0 | 80.75 | 80.75 | 0.0000 | 0.0000 | 0.0000 |
| 30 | 80.73 | 80.81 | 0.0283 | 0.0717 | 0.0157 |
| 40 | 80.70 | 80.89 | 0.0558 | 0.1236 | 0.0270 |
| 50 | 80.64 | 81.02 | 0.0898 | 0.1853 | 0.0405 |
| 75 | 80.33 | 81.62 | 0.1994 | 0.3746 | 0.0818 |
| 100 | 79.76 | 82.66 | 0.3364 | 0.5918 | 0.1292 |
| 125 | 78.87 | 84.18 | 0.4931 | 0.8221 | 0.1795 |
| 150 | 77.62 | 86.20 | 0.6636 | 1.0540 | 0.2302 |
| 200 | 73.99 | 91.68 | 1.0268 | 1.4795 | 0.3231 |
| 250 | 68.77 | 98.83 | 1.3952 | 1.8200 | 0.3974 |
| 300 | 61.98 | 107.25 | 1.7508 | 2.0761 | 0.4534 |
| 350 | 53.71 | 116.62 | 2.0858 | 2.2656 | 0.4948 |
| 400 | 44.04 | 126.70 | 2.3980 | 2.4065 | 0.5255 |
| 450 | 33.08 | 137.31 | 2.6879 | 2.5127 | 0.5487 |
| 500 | 20.91 | 148.32 | 2.9570 | 2.5939 | 0.5665 |
| 600 | −6.70 | 171.20 | 3.4407 | 2.7071 | 0.5912 |
| 700 | −38.21 | 194.86 | 3.8639 | 2.7797 | 0.6070 |
| 800 | −73.16 | 219.04 | 4.2385 | 2.8287 | 0.6177 |
| 900 | −111.15 | 243.57 | 4.5737 | 2.8632 | 0.6253 |
| 1000 | −151.89 | 268.36 | 4.8768 | 2.8884 | 0.6307 |

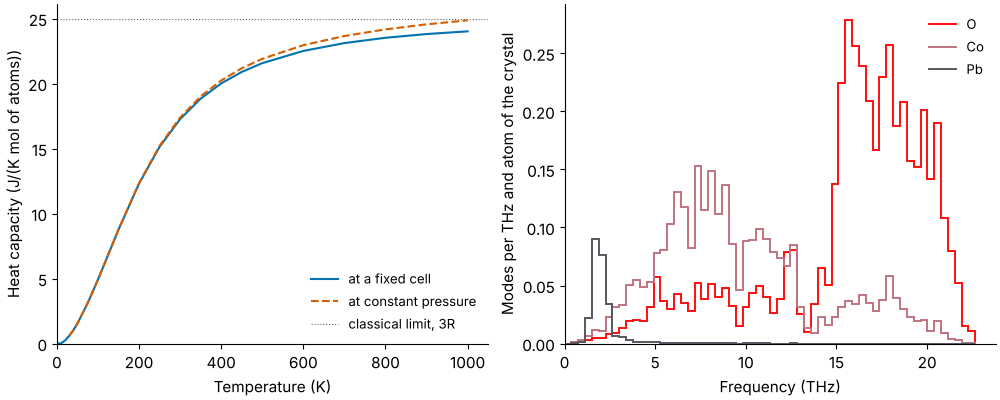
The lattice's heat capacity in S1 (left), and the density of the phonons from which it comes, divided among the elements by their shares of each mode's kinetic energy (right).

### Stiffness

The cell was strained by ±0.6% in each of the six Voigt directions, with shears as engineering strains, and its atoms were relaxed each time. x, y and z are the Cartesian axes in which the conventional cell's unit vectors are a = (1.000, 0.000, 0.000), b = (−0.500, 0.866, 0.000), c = (0.000, 0.000, 1.000). Stresses are in GPa, and positive in tension.

| Strain | xx | yy | zz | yz | xz | xy | Energy (meV/atom) | Largest shift (Å) |
| --- | --- | --- | --- | --- | --- | --- | --- | --- |
| +xx | 2.147 | 0.940 | 0.677 | −0.015 | 0.000 | 0.000 | 0.378 | 0.020 |
| −xx | −2.198 | −0.978 | −0.693 | 0.014 | 0.000 | 0.000 | 0.385 | 0.019 |
| +yy | 0.940 | 2.147 | 0.677 | 0.015 | 0.000 | 0.000 | 0.378 | 0.021 |
| −yy | −0.979 | −2.197 | −0.693 | −0.013 | 0.000 | 0.000 | 0.385 | 0.018 |
| +zz | 0.681 | 0.682 | 1.522 | 0.000 | 0.000 | 0.000 | 0.265 | 0.024 |
| −zz | −0.696 | −0.696 | −1.465 | 0.000 | 0.000 | 0.000 | 0.258 | 0.031 |
| +yz | −0.017 | 0.013 | −0.005 | 0.549 | 0.000 | 0.000 | 0.097 | 0.012 |
| −yz | 0.012 | −0.017 | −0.005 | −0.549 | 0.000 | 0.000 | 0.097 | 0.012 |
| +xz | −0.002 | −0.002 | −0.006 | 0.000 | 0.549 | −0.015 | 0.097 | 0.012 |
| −xz | −0.002 | −0.002 | −0.005 | 0.000 | −0.549 | 0.015 | 0.097 | 0.012 |
| +xy | −0.002 | −0.002 | −0.001 | 0.000 | −0.014 | 0.606 | 0.107 | 0.019 |
| −xy | −0.002 | −0.002 | −0.001 | 0.000 | 0.014 | −0.606 | 0.107 | 0.019 |

Each column of the stiffness is the difference between two such stresses over 0.012. So C₁₁ = (2.147 − (−2.198))/0.012 = 362.1 GPa. Making the matrix symmetric and giving it the relaxed structure's symmetry changes no entry by more than 0.4 GPa.

| C (GPa) | xx | yy | zz | yz | xz | xy |
| --- | --- | --- | --- | --- | --- | --- |
| xx | 362.0 | 159.9 | 114.5 | −2.4 | 0.0 | 0.0 |
| yy | 159.9 | 362.0 | 114.5 | 2.4 | 0.0 | 0.0 |
| zz | 114.5 | 114.5 | 248.9 | 0.0 | 0.0 | 0.0 |
| yz | −2.4 | 2.4 | 0.0 | 91.5 | 0.0 | 0.0 |
| xz | 0.0 | 0.0 | 0.0 | 0.0 | 91.5 | −2.4 |
| xy | 0.0 | 0.0 | 0.0 | 0.0 | −2.4 | 101.1 |

Its least eigenvalue is 90.9 GPa, so it resists every strain. Its inverse is the compliance S, and one over the sum of S's upper left nine entries is the static bulk modulus under even pressure, 184.6 GPa.

### Grüneisen parameters

The force constants were calculated again in each of the twelve strained cells. A mode with eigenvector e and angular frequency ω then has γᵢ = −⟨e|∂D/∂εᵢ|e⟩/(2ω²) = −∂ln ω/∂εᵢ, where D is the dynamical matrix, and its volume parameter is the mean of γ along x, y and z. The optical modes at Γ are these. Each tensor is given the relaxed structure's symmetry, since a supercell can have less. Modes within 0.005 THz share their mean. No separate long-range electric term is added to the phonons, so the splitting of longitudinal from transverse optical modes is missing at Γ and rough near it.

| Mode | THz | Mostly | γ xx | γ yy | γ zz | γ volume |
| --- | --- | --- | --- | --- | --- | --- |
| 4 | 1.36 | Pb 67% | 1.46 | 1.46 | 1.20 | 1.38 |
| 5 | 1.36 | Pb 67% | 1.46 | 1.46 | 1.20 | 1.38 |
| 6 | 1.69 | Co 49% | 2.02 | 2.02 | 2.93 | 2.32 |
| 7 | 1.69 | Co 50% | 2.02 | 2.02 | 2.93 | 2.32 |
| 8 | 1.95 | Pb 49% | 2.59 | 2.59 | 1.91 | 2.36 |
| 9 | 1.95 | Pb 49% | 2.59 | 2.59 | 1.91 | 2.36 |
| 10 | 2.18 | Pb 45% | 3.47 | 3.47 | 0.83 | 2.59 |
| 11 | 2.26 | Pb 77% | 2.35 | 2.35 | 2.34 | 2.35 |
| 12 | 2.30 | Co 47% | 2.14 | 2.14 | 1.96 | 2.08 |
| 13 | 2.30 | Co 47% | 2.14 | 2.14 | 1.96 | 2.08 |
| 14 | 3.08 | Co 47% | 1.96 | 1.96 | 0.94 | 1.62 |
| 15 | 3.09 | Co 66% | 0.55 | 0.55 | 1.36 | 0.82 |
| 16 | 3.09 | Co 66% | 0.55 | 0.55 | 1.36 | 0.82 |
| 17 | 3.49 | Co 69% | 1.56 | 1.56 | −4.48 | −0.46 |
| 18 | 4.27 | Co 77% | 3.71 | 3.71 | −4.61 | 0.94 |
| 19 | 4.56 | Co 69% | 1.08 | 1.08 | 2.11 | 1.42 |
| 20 | 4.56 | Co 69% | 1.08 | 1.08 | 2.11 | 1.42 |
| 21 | 5.23 | O 94% | −0.77 | −0.77 | 2.46 | 0.30 |
| 22 | 5.24 | Co 74% | 1.42 | 1.42 | 2.46 | 1.76 |
| 23 | 5.24 | Co 74% | 1.42 | 1.42 | 2.46 | 1.76 |
| 24 | 5.33 | O 87% | −1.38 | −1.38 | 2.04 | −0.24 |
| 25 | 5.62 | Co 75% | 0.78 | 0.78 | 0.23 | 0.60 |
| 26 | 5.84 | Co 77% | 0.65 | 0.65 | 0.97 | 0.76 |
| 27 | 5.84 | Co 77% | 0.65 | 0.65 | 0.97 | 0.76 |
| 28 | 6.06 | Co 92% | 1.89 | 1.89 | 7.18 | 3.65 |
| 29 | 6.19 | Co 90% | 1.56 | 1.56 | 5.33 | 2.81 |
| 30 | 6.39 | Co 79% | 1.09 | 1.09 | 1.61 | 1.26 |
| 31 | 6.39 | Co 79% | 1.09 | 1.09 | 1.61 | 1.26 |
| 32 | 6.48 | Co 88% | 0.70 | 0.70 | 0.53 | 0.65 |
| 33 | 6.56 | Co 83% | 0.92 | 0.92 | 1.23 | 1.02 |
| 34 | 6.56 | Co 83% | 0.92 | 0.92 | 1.23 | 1.02 |
| 35 | 6.71 | Co 87% | 1.16 | 1.16 | 0.85 | 1.06 |
| 36 | 7.28 | Co 73% | 0.50 | 0.50 | 0.10 | 0.36 |
| 37 | 7.28 | Co 73% | 0.50 | 0.50 | 0.10 | 0.36 |
| 38 | 7.30 | Co 75% | 0.07 | 0.07 | 0.77 | 0.30 |
| 39 | 7.37 | Co 75% | 1.05 | 1.05 | 1.15 | 1.08 |
| 40 | 7.48 | Co 77% | 0.14 | 0.14 | 1.01 | 0.43 |
| 41 | 7.63 | Co 78% | 0.65 | 0.65 | 0.65 | 0.65 |
| 42 | 7.63 | Co 78% | 0.65 | 0.65 | 0.65 | 0.65 |
| 43 | 7.72 | Co 78% | 0.42 | 0.42 | 0.70 | 0.51 |
| 44 | 7.72 | Co 78% | 0.42 | 0.42 | 0.70 | 0.51 |
| 45 | 7.84 | Co 67% | 0.31 | 0.31 | 1.48 | 0.70 |
| 46 | 7.88 | Co 73% | 1.07 | 1.07 | 1.16 | 1.10 |
| 47 | 7.88 | Co 73% | 1.07 | 1.07 | 1.16 | 1.10 |
| 48 | 7.96 | Co 73% | 0.75 | 0.75 | 0.45 | 0.65 |
| 49 | 7.96 | Co 73% | 0.75 | 0.75 | 0.45 | 0.65 |
| 50 | 8.08 | Co 67% | 1.10 | 1.10 | 1.38 | 1.19 |
| 51 | 8.08 | Co 67% | 1.10 | 1.10 | 1.38 | 1.19 |
| 52 | 8.42 | Co 75% | 1.11 | 1.11 | 1.41 | 1.21 |
| 53 | 8.52 | Co 82% | 0.73 | 0.73 | 0.47 | 0.65 |
| 54 | 8.66 | Co 59% | 0.89 | 0.89 | 1.31 | 1.03 |
| 55 | 8.66 | Co 59% | 0.89 | 0.89 | 1.31 | 1.03 |
| 56 | 8.90 | Co 67% | 0.65 | 0.65 | 0.84 | 0.71 |
| 57 | 8.90 | Co 67% | 0.65 | 0.65 | 0.84 | 0.71 |
| 58 | 8.94 | Co 81% | 0.61 | 0.61 | 0.53 | 0.58 |
| 59 | 8.95 | Co 81% | 0.61 | 0.61 | 0.53 | 0.58 |
| 60 | 8.96 | Co 85% | 0.93 | 0.93 | 0.52 | 0.79 |
| 61 | 9.25 | Co 79% | 0.84 | 0.84 | 1.16 | 0.95 |
| 62 | 9.25 | Co 79% | 0.84 | 0.84 | 1.16 | 0.95 |
| 63 | 10.08 | Co 83% | 1.15 | 1.15 | 1.46 | 1.26 |
| 64 | 10.09 | Co 83% | 1.15 | 1.15 | 1.46 | 1.26 |
| 65 | 10.44 | Co 56% | 0.79 | 0.79 | 1.31 | 0.96 |
| 66 | 10.44 | Co 56% | 0.79 | 0.79 | 1.31 | 0.96 |
| 67 | 10.73 | Co 75% | 0.94 | 0.94 | 1.36 | 1.08 |
| 68 | 10.91 | Co 70% | 0.91 | 0.91 | 1.63 | 1.15 |
| 69 | 10.91 | Co 70% | 0.91 | 0.91 | 1.63 | 1.15 |
| 70 | 11.14 | Co 77% | 0.78 | 0.78 | 1.08 | 0.88 |
| 71 | 11.34 | Co 65% | 0.84 | 0.84 | 0.76 | 0.81 |
| 72 | 11.66 | Co 77% | 1.12 | 1.12 | 2.00 | 1.41 |
| 73 | 11.77 | Co 82% | 1.17 | 1.17 | 1.40 | 1.25 |
| 74 | 11.77 | Co 82% | 1.17 | 1.17 | 1.40 | 1.25 |
| 75 | 11.85 | Co 74% | 1.01 | 1.01 | 1.44 | 1.15 |
| 76 | 11.85 | Co 73% | 1.01 | 1.01 | 1.44 | 1.15 |
| 77 | 11.87 | Co 82% | 1.12 | 1.12 | 1.05 | 1.09 |
| 78 | 11.87 | Co 83% | 1.12 | 1.12 | 1.05 | 1.09 |
| 79 | 12.09 | O 62% | 1.38 | 1.38 | 1.85 | 1.54 |
| 80 | 12.09 | O 62% | 1.38 | 1.38 | 1.85 | 1.54 |
| 81 | 12.16 | O 60% | 1.18 | 1.18 | 1.44 | 1.27 |
| 82 | 12.34 | O 65% | 1.25 | 1.25 | 1.13 | 1.21 |
| 83 | 12.35 | O 65% | 1.25 | 1.25 | 1.13 | 1.21 |
| 84 | 12.53 | Co 63% | 1.21 | 1.21 | 0.98 | 1.14 |
| 85 | 12.66 | Co 82% | 1.34 | 1.34 | 0.56 | 1.08 |
| 86 | 12.66 | Co 82% | 1.34 | 1.34 | 0.56 | 1.08 |
| 87 | 12.74 | Co 53% | 1.59 | 1.59 | 1.42 | 1.53 |
| 88 | 12.74 | Co 52% | 1.59 | 1.59 | 1.42 | 1.53 |
| 89 | 12.82 | Co 53% | 0.97 | 0.97 | 0.57 | 0.84 |
| 90 | 13.61 | Co 84% | 1.20 | 1.20 | 0.51 | 0.97 |
| 91 | 14.18 | O 88% | 1.80 | 1.80 | 1.18 | 1.60 |
| 92 | 14.18 | O 88% | 1.80 | 1.80 | 1.18 | 1.60 |
| 93 | 14.46 | O 88% | 1.20 | 1.20 | 1.33 | 1.24 |
| 94 | 14.52 | O 53% | 0.93 | 0.93 | 0.80 | 0.88 |
| 95 | 14.57 | O 91% | 1.64 | 1.64 | 1.84 | 1.71 |
| 96 | 14.64 | O 62% | 1.45 | 1.45 | 1.25 | 1.39 |
| 97 | 14.82 | O 97% | 1.22 | 1.22 | 0.74 | 1.06 |
| 98 | 14.82 | O 97% | 1.22 | 1.22 | 0.74 | 1.06 |
| 99 | 14.92 | O 96% | 1.42 | 1.42 | 1.17 | 1.34 |
| 100 | 14.92 | O 96% | 1.42 | 1.42 | 1.17 | 1.34 |
| 101 | 14.97 | Co 53% | 1.22 | 1.22 | 0.91 | 1.11 |
| 102 | 15.13 | O 95% | 1.23 | 1.23 | 0.81 | 1.09 |
| 103 | 15.13 | O 95% | 1.23 | 1.23 | 0.81 | 1.09 |
| 104 | 15.16 | O 66% | 1.16 | 1.16 | 0.45 | 0.92 |
| 105 | 15.19 | O 97% | 1.27 | 1.27 | 0.95 | 1.17 |
| 106 | 15.19 | O 97% | 1.27 | 1.27 | 0.95 | 1.17 |
| 107 | 15.26 | O 67% | 1.55 | 1.55 | 0.52 | 1.20 |
| 108 | 15.32 | O 91% | 1.66 | 1.66 | 2.19 | 1.84 |
| 109 | 15.32 | O 91% | 1.66 | 1.66 | 2.19 | 1.84 |
| 110 | 15.50 | O 90% | 0.91 | 0.91 | 0.58 | 0.80 |
| 111 | 15.50 | O 91% | 0.91 | 0.91 | 0.58 | 0.80 |
| 112 | 15.54 | O 96% | 0.94 | 0.94 | 0.64 | 0.84 |
| 113 | 15.60 | O 95% | 1.11 | 1.11 | 1.03 | 1.08 |
| 114 | 15.60 | O 95% | 1.11 | 1.11 | 1.03 | 1.08 |
| 115 | 15.62 | O 94% | 1.03 | 1.03 | 1.29 | 1.12 |
| 116 | 15.85 | O 92% | 1.16 | 1.16 | 0.97 | 1.10 |
| 117 | 15.85 | O 92% | 1.16 | 1.16 | 0.97 | 1.10 |
| 118 | 16.15 | O 96% | 1.09 | 1.09 | 1.05 | 1.08 |
| 119 | 16.16 | O 96% | 1.09 | 1.09 | 1.05 | 1.08 |
| 120 | 16.18 | O 74% | 1.81 | 1.81 | 1.50 | 1.70 |
| 121 | 16.25 | O 95% | 0.92 | 0.92 | 1.18 | 1.01 |
| 122 | 16.25 | O 95% | 0.92 | 0.92 | 1.18 | 1.01 |
| 123 | 16.36 | O 88% | 1.73 | 1.73 | 1.09 | 1.51 |
| 124 | 16.38 | O 88% | 1.26 | 1.26 | 1.22 | 1.24 |
| 125 | 16.57 | O 88% | 1.05 | 1.05 | 0.91 | 1.00 |
| 126 | 16.57 | O 88% | 1.05 | 1.05 | 0.91 | 1.00 |
| 127 | 16.64 | O 87% | 1.58 | 1.58 | 2.11 | 1.76 |
| 128 | 16.72 | O 83% | 1.32 | 1.32 | 0.81 | 1.15 |
| 129 | 16.73 | O 83% | 1.32 | 1.32 | 0.81 | 1.15 |
| 130 | 16.83 | O 85% | 1.26 | 1.26 | 0.81 | 1.11 |
| 131 | 16.83 | O 85% | 1.26 | 1.26 | 0.81 | 1.11 |
| 132 | 16.89 | O 90% | 1.20 | 1.20 | 0.47 | 0.96 |
| 133 | 16.89 | O 90% | 1.20 | 1.20 | 0.47 | 0.96 |
| 134 | 17.21 | O 79% | 0.76 | 0.76 | 0.38 | 0.63 |
| 135 | 17.22 | O 83% | 1.45 | 1.45 | 1.37 | 1.43 |
| 136 | 17.23 | O 83% | 1.45 | 1.45 | 1.37 | 1.43 |
| 137 | 17.24 | O 85% | 1.38 | 1.38 | 0.77 | 1.18 |
| 138 | 17.38 | O 77% | 1.67 | 1.67 | 2.28 | 1.88 |
| 139 | 17.47 | O 86% | 0.77 | 0.77 | 0.60 | 0.71 |
| 140 | 17.48 | O 91% | 1.57 | 1.57 | 0.43 | 1.19 |
| 141 | 17.48 | O 91% | 1.57 | 1.57 | 0.43 | 1.19 |
| 142 | 17.61 | O 80% | 1.20 | 1.20 | 0.64 | 1.01 |
| 143 | 17.61 | O 80% | 1.20 | 1.20 | 0.64 | 1.01 |
| 144 | 17.66 | O 86% | 1.35 | 1.35 | 1.09 | 1.26 |
| 145 | 17.66 | O 86% | 1.35 | 1.35 | 1.09 | 1.26 |
| 146 | 17.71 | O 87% | 1.79 | 1.79 | 2.01 | 1.86 |
| 147 | 17.80 | O 80% | 1.73 | 1.73 | 0.79 | 1.42 |
| 148 | 17.80 | O 80% | 1.73 | 1.73 | 0.79 | 1.42 |
| 149 | 18.01 | O 88% | 1.80 | 1.80 | 2.11 | 1.90 |
| 150 | 18.03 | O 84% | 1.02 | 1.02 | 1.57 | 1.20 |
| 151 | 18.10 | O 81% | 1.59 | 1.59 | 1.28 | 1.48 |
| 152 | 18.11 | O 82% | 1.59 | 1.59 | 1.28 | 1.48 |
| 153 | 18.26 | O 74% | 2.01 | 2.01 | 2.35 | 2.12 |
| 154 | 18.26 | O 89% | 2.01 | 2.01 | 2.35 | 2.12 |
| 155 | 18.26 | O 88% | 2.01 | 2.01 | 2.35 | 2.12 |
| 156 | 18.36 | O 91% | 1.18 | 1.18 | 0.78 | 1.05 |
| 157 | 18.42 | O 83% | 1.14 | 1.14 | 1.24 | 1.17 |
| 158 | 18.58 | O 77% | 1.33 | 1.33 | 0.57 | 1.08 |
| 159 | 18.58 | O 77% | 1.33 | 1.33 | 0.57 | 1.08 |
| 160 | 18.65 | O 94% | 1.38 | 1.38 | 0.81 | 1.19 |
| 161 | 18.65 | O 94% | 1.38 | 1.38 | 0.81 | 1.19 |
| 162 | 18.74 | O 88% | 1.74 | 1.74 | 1.67 | 1.72 |
| 163 | 18.74 | O 89% | 1.74 | 1.74 | 1.67 | 1.72 |
| 164 | 18.78 | O 95% | 1.53 | 1.53 | 1.64 | 1.57 |
| 165 | 18.78 | O 95% | 1.53 | 1.53 | 1.64 | 1.57 |
| 166 | 18.80 | O 80% | 0.93 | 0.93 | 0.79 | 0.88 |
| 167 | 19.30 | O 88% | 2.03 | 2.03 | 2.68 | 2.25 |
| 168 | 19.44 | O 91% | 1.80 | 1.80 | 2.01 | 1.87 |
| 169 | 19.44 | O 91% | 1.80 | 1.80 | 2.01 | 1.87 |
| 170 | 19.54 | O 85% | 1.24 | 1.24 | 1.32 | 1.27 |
| 171 | 19.57 | O 83% | 3.37 | 3.37 | 4.08 | 3.60 |
| 172 | 19.57 | O 83% | 3.37 | 3.37 | 4.08 | 3.60 |
| 173 | 19.80 | O 93% | 1.67 | 1.67 | 1.48 | 1.61 |
| 174 | 19.80 | O 93% | 1.67 | 1.67 | 1.48 | 1.61 |
| 175 | 19.91 | O 93% | 1.98 | 1.98 | 1.90 | 1.95 |
| 176 | 19.91 | O 93% | 1.98 | 1.98 | 1.90 | 1.95 |
| 177 | 19.93 | O 84% | 1.11 | 1.11 | 1.20 | 1.14 |
| 178 | 20.20 | O 95% | 1.47 | 1.47 | 1.79 | 1.57 |
| 179 | 20.24 | O 90% | 1.78 | 1.78 | 1.68 | 1.75 |
| 180 | 20.25 | O 90% | 1.78 | 1.78 | 1.68 | 1.75 |
| 181 | 20.54 | O 95% | 1.82 | 1.82 | 1.88 | 1.84 |
| 182 | 20.57 | O 94% | 1.59 | 1.59 | 1.85 | 1.68 |
| 183 | 20.66 | O 86% | 1.50 | 1.50 | 1.34 | 1.45 |
| 184 | 20.66 | O 86% | 1.50 | 1.50 | 1.34 | 1.45 |
| 185 | 20.70 | O 87% | 1.65 | 1.65 | 1.51 | 1.60 |
| 186 | 20.70 | O 87% | 1.65 | 1.65 | 1.51 | 1.60 |
| 187 | 20.85 | O 96% | 1.79 | 1.79 | 1.88 | 1.82 |
| 188 | 21.10 | O 95% | 1.32 | 1.32 | 0.97 | 1.20 |
| 189 | 21.33 | O 96% | 1.22 | 1.22 | 0.95 | 1.13 |
| 190 | 21.48 | O 97% | 1.09 | 1.09 | 0.84 | 1.01 |
| 191 | 21.69 | O 91% | 1.25 | 1.25 | 1.26 | 1.26 |
| 192 | 22.67 | O 99% | 2.11 | 2.11 | 0.42 | 1.54 |

Over the whole mesh, with the branches numbered by frequency at each wave vector:

| Branch | Range (THz) | Mean γ | Its standard deviation | Heat capacity at 300 K (k) | Mostly |
| --- | --- | --- | --- | --- | --- |
| 1 | 0.54 to 1.69 | 4.61 | 1.83 | 0.995 | Pb 83% |
| 2 | 0.54 to 1.76 | 2.28 | 0.74 | 0.995 | Pb 81% |
| 3 | 0.97 to 1.88 | 2.05 | 0.44 | 0.993 | Pb 81% |
| 4 | 1.20 to 2.14 | 4.65 | 2.51 | 0.992 | Pb 83% |
| 5 | 1.23 to 2.24 | 3.16 | 0.52 | 0.991 | Pb 93% |
| 6 | 1.74 to 2.52 | 1.18 | 0.86 | 0.989 | Pb 76% |
| 7 | 1.76 to 2.90 | −0.09 | 1.28 | 0.986 | Co 64% |
| 8 | 1.90 to 3.61 | 0.20 | 0.96 | 0.980 | Co 61% |
| 9 | 1.96 to 4.11 | 0.52 | 1.07 | 0.977 | Co 63% |
| 10 | 2.06 to 4.17 | 0.73 | 0.99 | 0.976 | Co 62% |
| 11 | 2.31 to 4.26 | 0.48 | 0.92 | 0.973 | Co 66% |
| 12 | 2.43 to 4.49 | 0.38 | 0.39 | 0.971 | Co 69% |
| 13 | 2.48 to 4.61 | 0.50 | 0.41 | 0.968 | Co 70% |
| 14 | 3.03 to 4.73 | 0.34 | 0.25 | 0.964 | Co 66% |
| 15 | 3.04 to 4.85 | 0.42 | 0.24 | 0.961 | Co 68% |
| 16 | 3.07 to 4.97 | 0.38 | 0.38 | 0.957 | Co 58% |
| 17 | 3.59 to 5.04 | 0.22 | 0.34 | 0.954 | Co 61% |
| 18 | 4.39 to 5.17 | 0.38 | 0.35 | 0.950 | Co 64% |
| 19 | 4.58 to 5.29 | 0.67 | 0.28 | 0.948 | Co 68% |
| 20 | 4.61 to 5.39 | 0.84 | 0.27 | 0.945 | Co 62% |
| 21 | 5.06 to 5.50 | 0.97 | 0.38 | 0.942 | Co 60% |
| 22 | 5.17 to 5.63 | 1.08 | 0.44 | 0.940 | Co 63% |
| 23 | 5.22 to 5.71 | 1.13 | 0.49 | 0.937 | Co 67% |
| 24 | 5.31 to 5.89 | 1.19 | 0.56 | 0.934 | Co 71% |
| 25 | 5.50 to 6.01 | 1.52 | 0.65 | 0.930 | Co 79% |
| 26 | 5.86 to 6.08 | 1.24 | 0.62 | 0.928 | Co 76% |
| 27 | 5.88 to 6.16 | 1.05 | 0.43 | 0.926 | Co 75% |
| 28 | 6.01 to 6.27 | 0.91 | 0.34 | 0.923 | Co 75% |
| 29 | 6.19 to 6.37 | 1.19 | 0.63 | 0.920 | Co 76% |
| 30 | 6.29 to 6.49 | 0.97 | 0.20 | 0.918 | Co 77% |
| 31 | 6.33 to 6.62 | 0.89 | 0.15 | 0.916 | Co 74% |
| 32 | 6.41 to 6.69 | 0.85 | 0.15 | 0.914 | Co 76% |
| 33 | 6.54 to 6.72 | 0.97 | 0.14 | 0.911 | Co 79% |
| 34 | 6.56 to 6.92 | 0.98 | 0.16 | 0.909 | Co 76% |
| 35 | 6.72 to 7.01 | 0.96 | 0.10 | 0.906 | Co 78% |
| 36 | 6.84 to 7.27 | 0.89 | 0.15 | 0.901 | Co 74% |
| 37 | 6.94 to 7.30 | 0.86 | 0.16 | 0.899 | Co 73% |
| 38 | 7.07 to 7.36 | 0.79 | 0.19 | 0.896 | Co 73% |
| 39 | 7.19 to 7.49 | 0.84 | 0.16 | 0.893 | Co 74% |
| 40 | 7.25 to 7.55 | 0.83 | 0.13 | 0.891 | Co 74% |
| 41 | 7.35 to 7.61 | 0.83 | 0.15 | 0.890 | Co 75% |
| 42 | 7.41 to 7.64 | 0.87 | 0.15 | 0.888 | Co 76% |
| 43 | 7.47 to 7.81 | 0.87 | 0.15 | 0.885 | Co 76% |
| 44 | 7.57 to 7.94 | 0.92 | 0.18 | 0.883 | Co 75% |
| 45 | 7.62 to 8.00 | 0.99 | 0.15 | 0.879 | Co 74% |
| 46 | 7.72 to 8.07 | 1.12 | 0.20 | 0.876 | Co 74% |
| 47 | 7.88 to 8.19 | 1.15 | 0.17 | 0.873 | Co 74% |
| 48 | 7.95 to 8.26 | 1.13 | 0.20 | 0.871 | Co 74% |
| 49 | 7.96 to 8.31 | 1.13 | 0.19 | 0.869 | Co 75% |
| 50 | 8.08 to 8.40 | 1.17 | 0.13 | 0.867 | Co 74% |
| 51 | 8.09 to 8.55 | 1.11 | 0.11 | 0.865 | Co 73% |
| 52 | 8.19 to 8.56 | 1.06 | 0.10 | 0.862 | Co 72% |
| 53 | 8.28 to 8.63 | 1.01 | 0.17 | 0.860 | Co 74% |
| 54 | 8.37 to 8.74 | 1.00 | 0.14 | 0.856 | Co 74% |
| 55 | 8.62 to 8.78 | 1.03 | 0.11 | 0.853 | Co 73% |
| 56 | 8.68 to 8.90 | 0.98 | 0.14 | 0.850 | Co 72% |
| 57 | 8.80 to 9.02 | 0.98 | 0.15 | 0.848 | Co 73% |
| 58 | 8.87 to 9.13 | 0.98 | 0.19 | 0.845 | Co 75% |
| 59 | 8.93 to 9.18 | 0.94 | 0.21 | 0.842 | Co 76% |
| 60 | 9.00 to 9.37 | 1.02 | 0.19 | 0.838 | Co 72% |
| 61 | 9.11 to 9.47 | 1.11 | 0.10 | 0.833 | Co 71% |
| 62 | 9.20 to 9.85 | 0.97 | 0.13 | 0.828 | Co 74% |
| 63 | 9.37 to 10.03 | 1.06 | 0.11 | 0.820 | Co 75% |
| 64 | 9.54 to 10.12 | 1.05 | 0.10 | 0.815 | Co 76% |
| 65 | 9.71 to 10.49 | 0.98 | 0.08 | 0.808 | Co 68% |
| 66 | 9.81 to 10.52 | 0.96 | 0.08 | 0.805 | Co 69% |
| 67 | 9.87 to 10.82 | 0.97 | 0.07 | 0.800 | Co 71% |
| 68 | 9.95 to 10.88 | 0.96 | 0.07 | 0.797 | Co 71% |
| 69 | 10.10 to 10.90 | 1.00 | 0.09 | 0.794 | Co 69% |
| 70 | 10.19 to 11.12 | 0.99 | 0.08 | 0.790 | Co 70% |
| 71 | 10.44 to 11.33 | 0.98 | 0.11 | 0.786 | Co 65% |
| 72 | 10.52 to 11.65 | 1.01 | 0.13 | 0.781 | Co 69% |
| 73 | 10.66 to 11.76 | 1.04 | 0.15 | 0.779 | Co 69% |
| 74 | 10.79 to 11.76 | 1.07 | 0.13 | 0.775 | Co 69% |
| 75 | 10.89 to 11.82 | 1.01 | 0.12 | 0.772 | Co 70% |
| 76 | 11.01 to 11.83 | 1.13 | 0.17 | 0.769 | Co 70% |
| 77 | 11.12 to 11.84 | 1.19 | 0.21 | 0.766 | Co 69% |
| 78 | 11.24 to 11.86 | 1.06 | 0.12 | 0.761 | Co 76% |
| 79 | 11.52 to 12.09 | 1.16 | 0.19 | 0.752 | Co 68% |
| 80 | 11.68 to 12.11 | 1.23 | 0.22 | 0.746 | Co 60% |
| 81 | 11.82 to 12.18 | 1.23 | 0.19 | 0.743 | Co 61% |
| 82 | 11.94 to 12.36 | 1.30 | 0.17 | 0.738 | Co 54% |
| 83 | 12.04 to 12.37 | 1.47 | 0.31 | 0.733 | O 55% |
| 84 | 12.10 to 12.53 | 1.25 | 0.23 | 0.730 | O 51% |
| 85 | 12.34 to 12.62 | 1.22 | 0.20 | 0.726 | O 53% |
| 86 | 12.49 to 12.64 | 1.17 | 0.23 | 0.722 | Co 51% |
| 87 | 12.59 to 12.72 | 1.21 | 0.12 | 0.719 | O 54% |
| 88 | 12.70 to 12.83 | 1.37 | 0.14 | 0.714 | Co 50% |
| 89 | 12.76 to 12.89 | 1.24 | 0.08 | 0.712 | Co 58% |
| 90 | 12.88 to 13.57 | 0.98 | 0.09 | 0.706 | Co 58% |
| 91 | 13.06 to 14.17 | 1.66 | 0.25 | 0.681 | O 60% |
| 92 | 13.78 to 14.20 | 2.46 | 0.63 | 0.671 | O 82% |
| 93 | 13.95 to 14.47 | 1.44 | 0.15 | 0.663 | O 68% |
| 94 | 14.20 to 14.55 | 1.46 | 0.18 | 0.658 | O 75% |
| 95 | 14.46 to 14.66 | 1.05 | 0.18 | 0.649 | O 79% |
| 96 | 14.64 to 14.87 | 1.32 | 0.16 | 0.640 | O 80% |
| 97 | 14.75 to 14.92 | 1.46 | 0.17 | 0.638 | O 82% |
| 98 | 14.84 to 15.11 | 1.49 | 0.22 | 0.631 | O 91% |
| 99 | 14.92 to 15.20 | 1.30 | 0.13 | 0.629 | O 89% |
| 100 | 14.94 to 15.31 | 1.47 | 0.18 | 0.627 | O 87% |
| 101 | 14.94 to 15.36 | 1.26 | 0.47 | 0.623 | O 87% |
| 102 | 15.03 to 15.40 | 1.22 | 0.35 | 0.622 | O 87% |
| 103 | 15.09 to 15.50 | 1.11 | 0.45 | 0.620 | O 84% |
| 104 | 15.14 to 15.53 | 1.04 | 0.33 | 0.619 | O 85% |
| 105 | 15.19 to 15.60 | 1.23 | 0.23 | 0.616 | O 90% |
| 106 | 15.20 to 15.61 | 1.29 | 0.27 | 0.615 | O 89% |
| 107 | 15.30 to 15.64 | 1.35 | 0.22 | 0.614 | O 89% |
| 108 | 15.32 to 15.65 | 1.32 | 0.20 | 0.612 | O 88% |
| 109 | 15.33 to 15.72 | 1.09 | 0.13 | 0.610 | O 91% |
| 110 | 15.51 to 15.73 | 1.01 | 0.18 | 0.608 | O 91% |
| 111 | 15.52 to 15.85 | 0.98 | 0.09 | 0.606 | O 88% |
| 112 | 15.56 to 15.90 | 0.90 | 0.07 | 0.604 | O 88% |
| 113 | 15.58 to 15.95 | 0.89 | 0.08 | 0.602 | O 86% |
| 114 | 15.60 to 16.00 | 1.08 | 0.09 | 0.599 | O 89% |
| 115 | 15.65 to 16.03 | 1.04 | 0.07 | 0.597 | O 89% |
| 116 | 15.86 to 16.05 | 1.10 | 0.07 | 0.595 | O 88% |
| 117 | 15.86 to 16.10 | 1.09 | 0.05 | 0.594 | O 89% |
| 118 | 16.06 to 16.19 | 1.06 | 0.15 | 0.591 | O 88% |
| 119 | 16.11 to 16.27 | 1.14 | 0.17 | 0.589 | O 86% |
| 120 | 16.16 to 16.30 | 1.19 | 0.17 | 0.587 | O 85% |
| 121 | 16.19 to 16.37 | 1.16 | 0.16 | 0.586 | O 85% |
| 122 | 16.22 to 16.40 | 1.08 | 0.12 | 0.584 | O 87% |
| 123 | 16.34 to 16.40 | 1.17 | 0.13 | 0.581 | O 85% |
| 124 | 16.38 to 16.45 | 1.15 | 0.08 | 0.580 | O 86% |
| 125 | 16.42 to 16.56 | 1.10 | 0.09 | 0.578 | O 86% |
| 126 | 16.45 to 16.61 | 1.03 | 0.13 | 0.575 | O 87% |
| 127 | 16.52 to 16.66 | 1.09 | 0.14 | 0.573 | O 85% |
| 128 | 16.61 to 16.73 | 1.01 | 0.11 | 0.571 | O 85% |
| 129 | 16.65 to 16.77 | 1.02 | 0.13 | 0.569 | O 85% |
| 130 | 16.72 to 16.81 | 1.01 | 0.09 | 0.567 | O 87% |
| 131 | 16.76 to 16.86 | 1.02 | 0.16 | 0.565 | O 86% |
| 132 | 16.85 to 16.97 | 1.47 | 0.28 | 0.562 | O 84% |
| 133 | 16.89 to 17.03 | 1.27 | 0.16 | 0.560 | O 86% |
| 134 | 17.01 to 17.19 | 1.16 | 0.28 | 0.556 | O 86% |
| 135 | 17.10 to 17.22 | 1.34 | 0.12 | 0.553 | O 85% |
| 136 | 17.15 to 17.27 | 1.30 | 0.13 | 0.551 | O 86% |
| 137 | 17.25 to 17.33 | 1.29 | 0.09 | 0.548 | O 85% |
| 138 | 17.30 to 17.46 | 1.27 | 0.15 | 0.544 | O 86% |
| 139 | 17.37 to 17.50 | 1.27 | 0.16 | 0.543 | O 87% |
| 140 | 17.48 to 17.56 | 1.06 | 0.14 | 0.540 | O 88% |
| 141 | 17.50 to 17.64 | 1.23 | 0.18 | 0.538 | O 86% |
| 142 | 17.59 to 17.68 | 1.28 | 0.15 | 0.535 | O 86% |
| 143 | 17.62 to 17.74 | 1.26 | 0.13 | 0.534 | O 86% |
| 144 | 17.65 to 17.80 | 1.29 | 0.10 | 0.532 | O 83% |
| 145 | 17.67 to 17.84 | 1.28 | 0.09 | 0.530 | O 82% |
| 146 | 17.74 to 17.92 | 1.32 | 0.13 | 0.528 | O 81% |
| 147 | 17.78 to 17.95 | 1.37 | 0.22 | 0.527 | O 83% |
| 148 | 17.80 to 17.98 | 1.33 | 0.09 | 0.525 | O 79% |
| 149 | 17.96 to 18.03 | 1.43 | 0.26 | 0.523 | O 82% |
| 150 | 17.98 to 18.05 | 1.56 | 0.26 | 0.522 | O 82% |
| 151 | 18.02 to 18.10 | 1.57 | 0.18 | 0.521 | O 82% |
| 152 | 18.09 to 18.21 | 1.37 | 0.17 | 0.518 | O 81% |
| 153 | 18.12 to 18.29 | 1.55 | 0.23 | 0.515 | O 80% |
| 154 | 18.21 to 18.38 | 1.55 | 0.38 | 0.513 | O 80% |
| 155 | 18.28 to 18.45 | 1.55 | 0.42 | 0.510 | O 84% |
| 156 | 18.32 to 18.50 | 1.58 | 0.26 | 0.507 | O 84% |
| 157 | 18.39 to 18.51 | 1.49 | 0.31 | 0.506 | O 86% |
| 158 | 18.50 to 18.58 | 1.48 | 0.23 | 0.503 | O 84% |
| 159 | 18.56 to 18.66 | 1.42 | 0.22 | 0.501 | O 84% |
| 160 | 18.61 to 18.75 | 1.36 | 0.25 | 0.499 | O 90% |
| 161 | 18.66 to 18.79 | 1.57 | 0.15 | 0.497 | O 89% |
| 162 | 18.72 to 18.82 | 1.55 | 0.11 | 0.496 | O 89% |
| 163 | 18.74 to 18.99 | 1.55 | 0.06 | 0.491 | O 87% |
| 164 | 18.78 to 19.06 | 1.57 | 0.07 | 0.489 | O 88% |
| 165 | 18.79 to 19.13 | 1.44 | 0.21 | 0.487 | O 89% |
| 166 | 18.81 to 19.16 | 1.33 | 0.21 | 0.485 | O 87% |
| 167 | 19.15 to 19.32 | 1.38 | 0.25 | 0.481 | O 88% |
| 168 | 19.23 to 19.44 | 1.62 | 0.35 | 0.476 | O 89% |
| 169 | 19.32 to 19.49 | 2.04 | 0.57 | 0.474 | O 89% |
| 170 | 19.35 to 19.54 | 3.15 | 0.74 | 0.473 | O 87% |
| 171 | 19.49 to 19.63 | 1.82 | 0.45 | 0.469 | O 89% |
| 172 | 19.59 to 19.73 | 2.15 | 0.54 | 0.464 | O 92% |
| 173 | 19.66 to 19.80 | 1.50 | 0.24 | 0.463 | O 90% |
| 174 | 19.74 to 19.83 | 1.69 | 0.11 | 0.461 | O 90% |
| 175 | 19.84 to 19.91 | 1.75 | 0.09 | 0.458 | O 91% |
| 176 | 19.87 to 19.92 | 1.95 | 0.08 | 0.457 | O 92% |
| 177 | 19.92 to 20.10 | 1.98 | 0.23 | 0.453 | O 91% |
| 178 | 20.08 to 20.19 | 1.75 | 0.18 | 0.450 | O 94% |
| 179 | 20.15 to 20.24 | 1.99 | 0.12 | 0.447 | O 92% |
| 180 | 20.24 to 20.35 | 1.79 | 0.12 | 0.444 | O 92% |
| 181 | 20.37 to 20.55 | 1.65 | 0.12 | 0.439 | O 92% |
| 182 | 20.43 to 20.57 | 1.65 | 0.14 | 0.437 | O 91% |
| 183 | 20.48 to 20.65 | 1.59 | 0.12 | 0.436 | O 91% |
| 184 | 20.54 to 20.67 | 1.63 | 0.16 | 0.434 | O 91% |
| 185 | 20.60 to 20.72 | 1.62 | 0.11 | 0.433 | O 90% |
| 186 | 20.69 to 20.86 | 1.54 | 0.14 | 0.427 | O 89% |
| 187 | 20.86 to 20.90 | 1.51 | 0.24 | 0.425 | O 95% |
| 188 | 20.93 to 21.10 | 1.48 | 0.25 | 0.421 | O 92% |
| 189 | 21.33 to 21.41 | 1.22 | 0.02 | 0.409 | O 94% |
| 190 | 21.41 to 21.48 | 1.10 | 0.04 | 0.407 | O 96% |
| 191 | 21.48 to 21.68 | 1.41 | 0.33 | 0.402 | O 94% |
| 192 | 21.57 to 22.65 | 2.12 | 0.32 | 0.388 | O 97% |

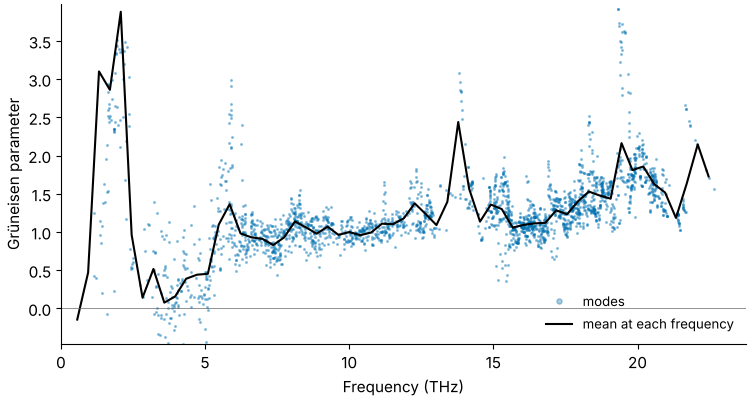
The volume Grüneisen parameters of 2,500 modes of S1 picked at random from the mesh, of which 28 lie outside the plot. A positive one softens as the crystal swells. Modes with a negative one hold 2.2% of the heat capacity at 300 K.

### Expansion to first order

Warming at a fixed cell builds up a thermal pressure, positive in compression, whose slope with temperature is Σ c·γᵢ/V over the modes, where c is a mode's heat capacity. Letting the cell yield turns that into α = S·Σ c·γ/V. At 300 K, Cv = 2.0761 k per atom and V = 9.365 Å³ per atom, so Cv/V = 3.0607 MPa/K.

| Direction | γ, weighted by heat capacity | Thermal pressure's slope (MPa/K) | α (10⁻⁶/K) |
| --- | --- | --- | --- |
| xx | 1.235 | 3.779 | 5.15 |
| yy | 1.235 | 3.779 | 5.15 |
| zz | 1.161 | 3.553 | 9.54 |
| yz | 0.000 | 0.000 | 0.00 |
| xz | 0.000 | 0.000 | 0.00 |
| xy | 0.000 | 0.000 | 0.00 |

The first three add up to a volume coefficient of 19.8×10⁻⁶/K, and the shears are engineering strains. The tensor's principal values are 5.1, 5.1, 9.5×10⁻⁶/K. Zero-point motion alone swells the static cell by 0.97% in volume. The heat capacity at constant pressure adds T·V·α·C·α, which is 0.0148 k per atom at 300 K.

| T (K) | γ = αBV/Cv | α along a (10⁻⁶/K) | along b | along c | α volume | Volume over the static one (%) | Cp (J/(K mol of atoms)) |
| --- | --- | --- | --- | --- | --- | --- | --- |
| 30 | 2.037 | 0.46 | 0.46 | 0.26 | 1.17 | 0.974 | 0.596 |
| 40 | 1.683 | 0.67 | 0.67 | 0.32 | 1.66 | 0.976 | 1.027 |
| 50 | 1.452 | 0.84 | 0.84 | 0.48 | 2.15 | 0.978 | 1.541 |
| 75 | 1.206 | 1.19 | 1.19 | 1.23 | 3.61 | 0.985 | 3.116 |
| 100 | 1.141 | 1.57 | 1.57 | 2.25 | 5.39 | 0.996 | 4.924 |
| 125 | 1.130 | 2.03 | 2.03 | 3.36 | 7.42 | 1.012 | 6.843 |
| 150 | 1.137 | 2.54 | 2.54 | 4.49 | 9.57 | 1.033 | 8.778 |
| 200 | 1.162 | 3.58 | 3.58 | 6.58 | 13.73 | 1.092 | 12.341 |
| 250 | 1.182 | 4.46 | 4.46 | 8.26 | 17.18 | 1.169 | 15.210 |
| 300 | 1.196 | 5.15 | 5.15 | 9.54 | 19.83 | 1.262 | 17.385 |
| 350 | 1.206 | 5.67 | 5.67 | 10.48 | 21.82 | 1.366 | 19.011 |
| 400 | 1.213 | 6.06 | 6.06 | 11.19 | 23.31 | 1.479 | 20.236 |
| 450 | 1.218 | 6.36 | 6.36 | 11.73 | 24.44 | 1.599 | 21.172 |
| 500 | 1.222 | 6.59 | 6.59 | 12.14 | 25.31 | 1.723 | 21.902 |
| 600 | 1.227 | 6.91 | 6.91 | 12.71 | 26.52 | 1.983 | 22.949 |
| 700 | 1.230 | 7.11 | 7.11 | 13.07 | 27.30 | 2.252 | 23.657 |
| 800 | 1.232 | 7.25 | 7.25 | 13.32 | 27.83 | 2.528 | 24.166 |
| 900 | 1.233 | 7.35 | 7.35 | 13.50 | 28.20 | 2.809 | 24.553 |
| 1000 | 1.234 | 7.42 | 7.42 | 13.63 | 28.47 | 3.092 | 24.862 |

Under 30 K the mesh is too coarse for the few modes that count.

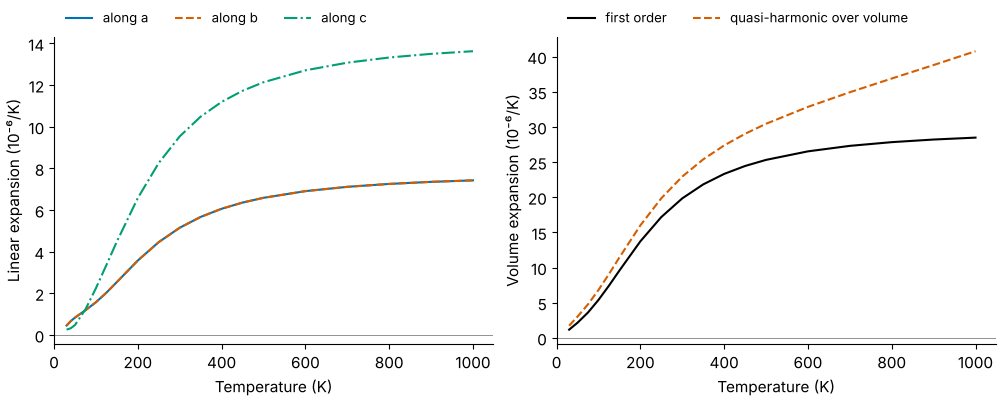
The coefficients of thermal expansion of S1, along the conventional cell's axes to first order (left) and of its volume (right). The quasi-harmonic curve ends where its least free energy leaves the volumes in the fit, or at 1,000 K.

### The quasi-harmonic approximation over volume

At each of these volumes the cell's shape and the atoms were relaxed in the static potential, and the phonons were calculated again. Energies are in meV per atom, the static one being measured from the static minimum.

| Change (%) | Volume (Å³/atom) | Static energy | Static pressure (GPa) | Lowest mode (THz) | Mean (THz) | Phonons' free energy at 0 K | 300 K | 600 K | 900 K | In the fit |
| --- | --- | --- | --- | --- | --- | --- | --- | --- | --- | --- |
| −3.5 | 9.037 | 7.09 | 7.313 | 0.55 | 13.618 | 84.48 | 66.74 | 0.69 | −100.71 | yes |
| −2.0 | 9.178 | 2.22 | 3.888 | 0.53 | 13.358 | 82.87 | 64.67 | −2.52 | −105.25 | yes |
| −1.0 | 9.272 | 0.54 | 1.869 | 0.53 | 13.189 | 81.82 | 63.36 | −4.54 | −108.10 | yes |
| 0.0 | 9.365 | 0.00 | 0.000 | 0.54 | 13.017 | 80.75 | 61.99 | −6.70 | −111.15 | yes |
| 1.0 | 9.459 | 0.54 | −1.830 | 0.54 | 12.849 | 79.71 | 60.62 | −8.85 | −114.20 | yes |
| 2.0 | 9.552 | 2.13 | −3.616 | 0.54 | 12.683 | 78.68 | 59.25 | −11.04 | −117.31 | yes |
| 3.5 | 9.693 | 6.39 | −6.071 | 0.53 | 12.437 | 77.16 | 57.12 | −14.51 | −122.27 | yes |
| 5.0 | 9.833 | 12.74 | −8.367 | 0.52 | 12.195 | 75.65 | 54.88 | −18.22 | −127.61 | yes |
| 7.0 | 10.021 | 24.14 | −11.041 | 2.47i | 11.855 | 73.60 | 52.36 | −21.76 | −132.18 | no |
| 9.5 | 10.255 | 38.30 | −12.532 | 0.34i | 11.559 | 71.71 | 48.91 | −28.25 | −142.06 | no |

Modes that are imaginary or under 0.1 THz are left out of the sums, and take their entropy with them. So the fit uses the longest run of volumes round the static one in which a real lowest mode keeps a third of its frequency, the share that is left out changes by under 0.05%, the cell relaxed, and the results lie on smooth curves.

The static energy is fitted by a third-order Birch–Murnaghan curve, which gives the calculated pressures within 0.15 GPa, and the phonons' free energy by a parabola, which misses it at 300 K by at most 0.046 meV per atom. Their sum F is least at the equilibrium volume. There B = V·∂²F/∂V², α = (∂s/∂V)/B with s the entropy, and Cp = Cv + T·V·B·α².

| T (K) | Volume (Å³/atom) | B (GPa) | α volume (10⁻⁶/K) | The same to first order | Cp (J/(K mol of atoms)) |
| --- | --- | --- | --- | --- | --- |
| 0 | 9.4545 | 183.1 | 0.0 | 0.0 | 0.000 |
| 50 | 9.4551 | 182.8 | 3.0 | 2.1 | 1.568 |
| 75 | 9.4561 | 182.4 | 4.8 | 3.6 | 3.168 |
| 100 | 9.4575 | 181.9 | 6.8 | 5.4 | 5.006 |
| 125 | 9.4593 | 181.4 | 9.1 | 7.4 | 6.959 |
| 150 | 9.4619 | 180.7 | 11.4 | 9.6 | 8.926 |
| 200 | 9.4682 | 179.3 | 16.0 | 13.7 | 12.532 |
| 250 | 9.4768 | 177.6 | 19.9 | 17.2 | 15.421 |
| 300 | 9.4869 | 175.8 | 22.9 | 19.8 | 17.605 |
| 350 | 9.4985 | 173.9 | 25.4 | 21.8 | 19.237 |
| 400 | 9.5110 | 172.0 | 27.4 | 23.3 | 20.468 |
| 450 | 9.5243 | 170.1 | 29.0 | 24.4 | 21.414 |
| 500 | 9.5387 | 168.1 | 30.4 | 25.3 | 22.158 |
| 600 | 9.5689 | 164.0 | 32.8 | 26.5 | 23.246 |
| 700 | 9.6014 | 159.8 | 34.9 | 27.3 | 24.013 |
| 800 | 9.6360 | 155.6 | 36.9 | 27.8 | 24.602 |
| 900 | 9.6724 | 151.2 | 38.8 | 28.2 | 25.091 |
| 1000 | 9.7110 | 146.7 | 40.8 | 28.5 | 25.525 |

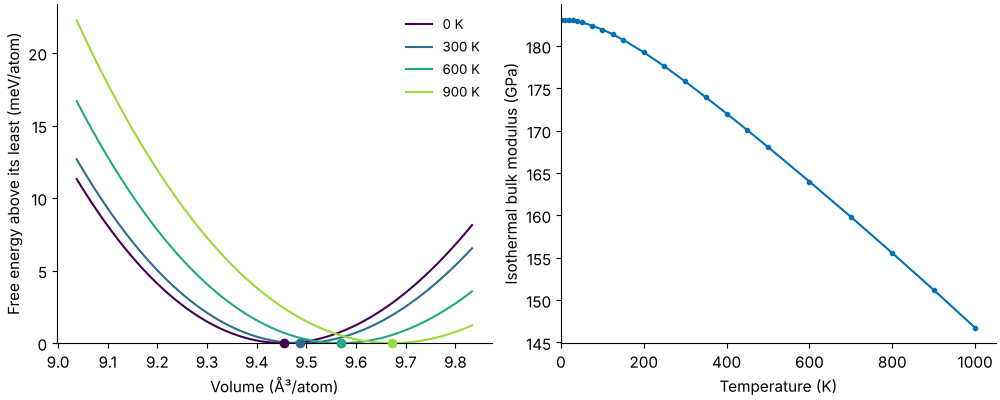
The fitted quasi-harmonic free energy of S1 against volume, each curve measured from its own lowest value, with a dot on each minimum that lies inside the range (left). The bulk modulus is the curvature at the minimum (right).

### Error bars

The first-order calculation was repeated with a supercell of 1792 atoms, a mesh of 8×8×2 and strains of ±1.0%. Its lowest mode is 0.60 THz. At 300 K the two runs give the following.

| Run | α along a (10⁻⁶/K) | along b | along c | α volume | γ = αBV/Cv | Static B (GPa) | Cp (J/(K mol of atoms)) | Entropy (J/(K mol of atoms)) |
| --- | --- | --- | --- | --- | --- | --- | --- | --- |
| Main | 5.15 | 5.15 | 9.54 | 19.83 | 1.20 | 184.60 | 17.38 | 14.56 |
| Repeated | 5.13 | 5.13 | 9.57 | 19.83 | 1.20 | 185.65 | 17.39 | 14.56 |

The fit over volume was repeated without an outer volume.

| Fit | B (GPa) | α volume (10⁻⁶/K) |
| --- | --- | --- |
| All volumes | 175.82 | 22.93 |
| Without the smallest | 174.02 | 22.93 |
| Without the largest | 176.84 | 22.25 |

| Value | Source | Arithmetic | Change |
| --- | --- | --- | --- |
| Volume expansion, first order (10⁻⁶/K) | supercell, mesh and strain | 19.83 − 19.83 | 0.00 |
| Volume expansion, first order (10⁻⁶/K) | the two theories | 22.93 − 19.83 | 3.10 |
| Volume expansion, quasi-harmonic over volume (10⁻⁶/K) | the two theories | 19.83 − 22.93 | −3.10 |
| Volume expansion, quasi-harmonic over volume (10⁻⁶/K) | the fit's range | 22.25 − 22.93 | −0.68 |
| Grüneisen parameter, αBV/Cv | supercell, mesh and strain | 1.20 − 1.20 | 0.00 |
| Grüneisen parameter, αBV/Cv | the two theories | 3.10 × 0.0603, which is BV/Cv in 10⁶ K | 0.19 |
| Cp (J/(K mol of atoms)) | supercell, mesh and strain | 17.39 − 17.38 | 0.01 |
| Cp (J/(K mol of atoms)) | the expansion's bar | 2 × 3.10/19.83 × 0.12, which is Cp − Cv | 0.04 |
| Vibrational entropy (J/(K mol of atoms)) | supercell, mesh and strain | 14.56 − 14.56 | 0.00 |
| Static bulk modulus (GPa) | supercell, mesh and strain | 185.65 − 184.60 | 1.05 |
| Bulk modulus, quasi-harmonic over volume (GPa) | the fit's range | 174.02 − 175.82 | −1.80 |

A value's bar is the root of the sum of the squares of its changes, and at least one in the last place that is printed.

## The polymorph's values

| At 300 K | Value | Error bar | The bar covers |
| --- | --- | --- | --- |
| Volume expansion, first order (10⁻⁶/K) | 19.8 | ±3.1 | supercell, mesh and strain; the two theories |
| Volume expansion, quasi-harmonic over volume (10⁻⁶/K) | 22.9 | ±3.2 | the two theories; the fit's range |
| Grüneisen parameter, αBV/Cv | 1.20 | ±0.19 | supercell, mesh and strain; the two theories |
| Cp (J/(K mol of atoms)) | 17.38 | ±0.04 | supercell, mesh and strain; the expansion's bar |
| Vibrational entropy (J/(K mol of atoms)) | 14.56 | ±0.01 | supercell, mesh and strain |
| Static bulk modulus (GPa) | 184.6 | ±1.1 | supercell, mesh and strain |
| Bulk modulus, quasi-harmonic over volume (GPa) | 175.8 | ±1.8 | the fit's range |
| Cp (J/(g K)) | 0.457 | ±0.001 | supercell, mesh and strain; the expansion's bar |
| Debye temperature of the hot limit, from the mean square frequency (K) | 877 | not calculated | nothing |

The linear expansion of S1 at 300 K, to first order and in 10⁻⁶/K, is:

| Run | Along a | Along b | Along c | Least principal value | Middle | Greatest |
| --- | --- | --- | --- | --- | --- | --- |
| Main | 5.1 | 5.1 | 9.5 | 5.1 | 5.1 | 9.5 |
| Repeated with other settings | 5.1 | 5.1 | 9.6 | 5.1 | 5.1 | 9.6 |

As a test, six supercells were drawn from the harmonic phonons' own distribution of displacements, with zero-point motion. This is the rms force that the harmonic constants miss in them, as a share of the whole, at the first of 100, 300 and 600 K where it passes 40%. The test's supercell is smaller than the phonons', and has harmonic constants of its own. A large share need not shift an element's mean frequency much.

| T (K) | All atoms of S1 | O | Co | Pb |
| --- | --- | --- | --- | --- |
| 600 | 26% | 26% | 25% | 50% |

No bar covers anharmonicity beyond the quasi-harmonic level or the functional's error. The potential has no spins, so magnetic order, its heat capacity and its coupling to the lattice are left out. For Pb in S1 50% of the rms force isn't harmonic at 600 K, so that element's motion is rough from there. No separate long-range electric term is added to the phonons, so the splitting of longitudinal from transverse optical modes is missing at Γ and rough near it. Values above room temperature assume that the phase survives. The electrons' heat capacity is left out.
